# Inelastic neutron scattering: EuAs3W3O18, polymorph S2

The nominal charges in EuAs3W3O18 are Eu +3, As +5, W +6 and O -2.

The phonons here are calculated in the learned interatomic potential that was used for the structure search.

A neutron that creates a phonon loses that phonon's energy, so the scattering at each momentum transfer Q maps the spectrum. For one mode of angular frequency ω and eigenvector e, the strength is |Σ b·exp(−Q·U·Q/2)·(Q·e)/√m|²·(n + 1)·ħ/(2ω). Σ runs over the primitive cell's N atoms, b is the natural element's coherent scattering length in pymatgen's table, U the atom's mean square displacement, m its mass and n the mode's occupation. The dynamical matrix is taken at Q with the atoms' positions in its phases, so e already holds the phase factor through which the atoms interfere. S(Q, E) is the sum of the strengths in an energy bin, averaged over the directions of Q, and divided by N and by the bin's width. Modes under 0.1 THz are left out.

## Polymorph S2

The phonons are the learned potential's, from a supercell of 3350 atoms. In each of 40 shells of Q, 0.25 1/Å thick, 100 vectors were drawn at random. The table gives S(Q, E) in thousandths of fm² per meV and atom, averaged over ranges of Q in 1/Å. Empty rows are skipped. Below the optical modes the scattering comes from few of the vectors, and is the least sure. Warming fills the low modes, but its thermal factor also weakens every one-phonon line, so the warm spectrum can lie under the cold one at high energies.

| Energy (meV) | 20 K, Q 0 to 2 | 20 K, Q 2 to 4 | 20 K, Q 4 to 6 | 20 K, Q 6 to 8 | 20 K, Q 8 to 10 | 300 K, Q 2 to 10 |
| --- | --- | --- | --- | --- | --- | --- |
| 0.0 to 2.6 | 0.1 | 2.6 | 8.2 | 15.1 | 13.0 | 78.2 |
| 2.6 to 5.2 | 0.5 | 4.5 | 13.8 | 19.7 | 43.0 | 94.1 |
| 5.2 to 7.8 | 1.2 | 11.9 | 36.9 | 55.9 | 101.1 | 161.9 |
| 7.8 to 10.4 | 1.9 | 22.2 | 62.9 | 103.3 | 152.3 | 206.9 |
| 10.4 to 13.0 | 2.0 | 21.0 | 61.8 | 100.6 | 155.3 | 168.1 |
| 13.0 to 15.6 | 1.7 | 18.0 | 52.5 | 86.2 | 128.5 | 120.8 |
| 15.6 to 18.2 | 1.7 | 18.8 | 54.4 | 89.3 | 129.7 | 108.1 |
| 18.2 to 20.8 | 1.8 | 19.1 | 53.0 | 87.2 | 130.9 | 96.8 |
| 20.8 to 23.3 | 1.3 | 15.5 | 43.3 | 70.1 | 105.0 | 70.8 |
| 23.3 to 25.9 | 1.1 | 12.4 | 34.9 | 60.3 | 88.9 | 55.4 |
| 25.9 to 28.5 | 1.3 | 13.1 | 36.3 | 62.7 | 94.3 | 55.3 |
| 28.5 to 31.1 | 1.2 | 12.8 | 32.4 | 57.3 | 83.8 | 47.4 |
| 31.1 to 33.7 | 1.9 | 18.4 | 47.5 | 85.3 | 117.2 | 65.1 |
| 33.7 to 36.3 | 1.6 | 13.0 | 32.4 | 55.8 | 85.4 | 44.1 |
| 36.3 to 38.9 | 1.3 | 9.6 | 26.6 | 45.8 | 66.3 | 34.6 |
| 38.9 to 41.5 | 1.4 | 9.7 | 25.7 | 44.0 | 68.6 | 33.1 |
| 41.5 to 44.1 | 1.6 | 10.4 | 27.5 | 46.7 | 68.6 | 33.3 |
| 44.1 to 46.7 | 2.0 | 13.3 | 34.3 | 60.1 | 90.7 | 42.0 |
| 46.7 to 49.3 | 2.1 | 10.5 | 28.2 | 48.9 | 73.4 | 33.6 |
| 49.3 to 51.9 | 1.5 | 7.6 | 18.7 | 35.2 | 51.4 | 23.5 |
| 51.9 to 54.5 | 1.1 | 5.4 | 13.7 | 25.5 | 38.7 | 17.1 |
| 54.5 to 57.1 | 0.7 | 3.8 | 9.4 | 17.2 | 25.5 | 11.5 |
| 57.1 to 59.7 | 0.5 | 3.1 | 7.3 | 13.9 | 21.3 | 9.4 |
| 62.3 to 64.8 | 1.4 | 6.6 | 17.2 | 31.6 | 49.0 | 21.4 |
| 64.8 to 67.4 | 0.4 | 1.6 | 4.1 | 8.4 | 11.2 | 5.1 |
| 67.4 to 70.0 | 0.4 | 2.1 | 5.7 | 10.3 | 15.4 | 6.9 |
| 70.0 to 72.6 | 0.5 | 2.7 | 6.8 | 13.0 | 19.2 | 8.4 |
| 72.6 to 75.2 | 0.0 | 0.1 | 0.3 | 0.6 | 0.8 | 0.4 |
| 93.4 to 96.0 | 0.2 | 2.2 | 4.9 | 9.3 | 14.2 | 6.1 |
| 96.0 to 98.6 | 0.2 | 1.8 | 3.6 | 7.3 | 11.8 | 4.8 |
| 98.6 to 101.2 | 0.3 | 2.2 | 5.4 | 10.7 | 13.8 | 6.3 |
| 101.2 to 103.8 | 0.5 | 2.9 | 6.7 | 13.1 | 19.2 | 8.1 |
| 103.8 to 106.3 | 0.4 | 3.5 | 8.1 | 15.9 | 22.2 | 9.7 |
| 106.3 to 108.9 | 0.2 | 2.3 | 5.5 | 11.0 | 16.0 | 6.6 |
| 108.9 to 111.5 | 0.3 | 3.0 | 7.4 | 14.0 | 20.4 | 8.5 |
| 111.5 to 114.1 | 0.4 | 3.1 | 7.7 | 14.1 | 20.5 | 8.6 |
| 114.1 to 116.7 | 0.3 | 1.4 | 3.4 | 6.7 | 10.0 | 4.1 |
| 116.7 to 119.3 | 0.6 | 2.7 | 6.5 | 11.9 | 18.2 | 7.5 |
| 119.3 to 121.9 | 0.3 | 1.3 | 3.2 | 6.5 | 9.7 | 3.9 |
| 121.9 to 124.5 | 0.5 | 2.1 | 5.1 | 9.6 | 14.7 | 6.0 |
| 124.5 to 127.1 | 0.5 | 2.0 | 4.6 | 9.7 | 14.3 | 5.7 |
| 127.1 to 129.7 | 0.1 | 0.5 | 1.1 | 2.1 | 3.1 | 1.3 |
| 129.7 to 132.3 | 0.4 | 1.3 | 3.4 | 6.2 | 9.1 | 3.8 |
| 132.3 to 134.9 | 0.0 | 0.0 | 0.0 | 0.0 | 0.0 | 0.0 |

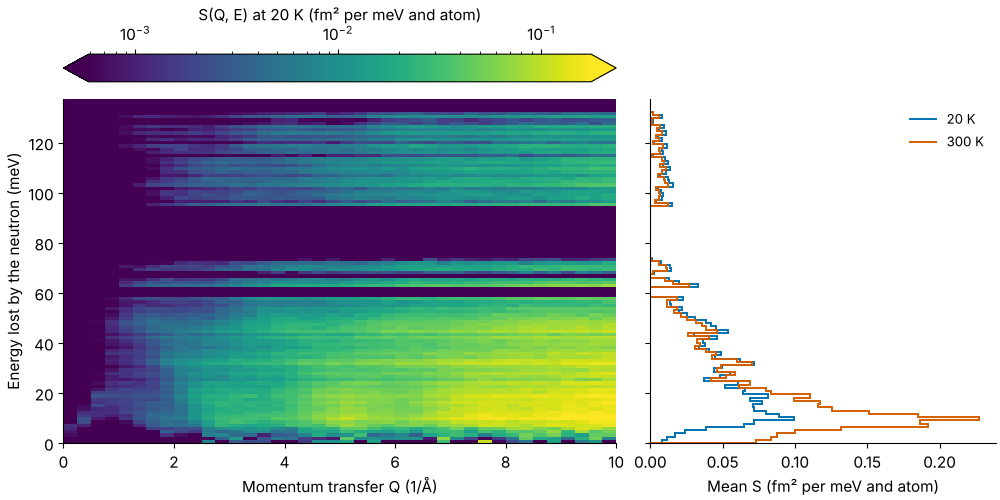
The coherent one-phonon scattering by a powder of S2 at 20 K (left, on a logarithmic scale), and its mean over Q from 2 to 10 1/Å at two temperatures (right). The speckle comes from sampling 100 vectors in each shell of Q.

These are the peaks of the mean spectrum at 20 K. A peak is a bin, 1.30 meV wide, that stands over three combined standard errors above the dip between it and any higher one. The search starts after the first bin that lies wholly above 0.1 THz, and at most the ten highest are listed.

| Energy (meV) | THz | S (fm² per meV and atom) | Standard error of S over ten batches of directions |
| --- | --- | --- | --- |
| 9.7 | 2.35 | 0.0990 | ±0.0015 |
| 16.2 | 3.92 | 0.0769 | ±0.0010 |
| 18.8 | 4.55 | 0.0811 | ±0.0008 |
| 24.0 | 5.80 | 0.0608 | ±0.0007 |
| 27.9 | 6.74 | 0.0553 | ±0.0013 |
| 31.8 | 7.68 | 0.0720 | ±0.0009 |
| 35.7 | 8.62 | 0.0486 | ±0.0010 |
| 42.1 | 10.19 | 0.0463 | ±0.0005 |
| 44.7 | 10.82 | 0.0539 | ±0.0006 |
| 62.9 | 15.21 | 0.0326 | ±0.0005 |

## Limits

The bars cover the sampling alone. Incoherent scattering, absorption, scattering by several phonons and the modes' widths are left out, as is which Q and E an instrument can reach. With the force constants interpolated between the supercell's own wave vectors, S2 has imaginary modes down to 0.21i THz, which are left out of any sum that meets them. At q = (−1/21, 1/21, −1/7) in the conventional cell's reciprocal axes, interpolation gives 0.21i THz, and a supercell that holds that wave vector gives 0.34 THz. So that mode is an artefact of the interpolation. No separate long-range electric term is added to the phonons, so the splitting of longitudinal from transverse optical modes is missing at Γ and rough near it. Neutrons are strongly absorbed by natural Eu, and that absorption is left out. The potential has no spins, and magnetic scattering is left out. The scattering length of Eu is complex and depends on energy, and one real number is used for it.
